# Band edges against the vacuum: NaB4SbF16, polymorph S81

The nominal charges in NaB4SbF16 are Na +1, B +3, Sb +3 and F -1.

## Set-up

The slabs are cut from polymorph S81, as DFT relaxed it. The slabs are those of the surface energies, with the same indices.

A crystal's levels have no zero of their own, so a slab ties them to the vacuum. A thin slab's own levels are moved by its faces and by confinement, so the crystal's edges are carried into it instead, by the potential at the cores of the atoms in its middle. The ionisation energy runs from the valence top to the vacuum, and the electron affinity from the conduction bottom. Both depend on the face, through its dipole.

## The crystal

In r²SCAN+rVV10 on a 4×3×3 mesh, VASP printed the potential at each atom's core, and the levels at the k-points of the two edges:

```
 average (electrostatic) potential at core
       1 -34.5007       2 -33.9689       3 -34.5929       4 -33.9724       5 -34.5904
       6 -34.3271       7 -34.4868       8 -34.3150       9-121.6970      10-121.5504
      11-121.6967      12-122.7202      13-122.2072      14-122.9756      15-122.0254
      16-122.0919      17-121.7917      18-121.5486      19-121.8507      20-121.5898
      21-122.6461      22-122.4147      23-122.7122      24-122.1869      25-121.9995
      26-122.2991      27-121.9925      28-122.0836      29-122.0155      30-122.9831
      31-122.4108      32-122.7104      33-121.7882      34-122.2697      35-122.6408
      36-122.7101      37-121.8436      38-122.0038      39-121.5854      40-122.0215
      41 -51.1728      42 -51.1719      43 -92.9615      44 -92.9709

 k-point     3 :       0.5000    0.0000    0.0000
  band No.  band energies     occupation 
    144      -2.7386      2.00000
    145      -2.3201      2.00000
    146      -2.2789      2.00000
    147       4.2271      0.00000
    148       4.2696      0.00000
    149       4.7361      0.00000

 k-point     1 :       0.0000    0.0000    0.0000
  band No.  band energies     occupation 
    144      -2.7251      2.00000
    145      -2.3942      2.00000
    146      -2.3125      2.00000
    147       4.1787      0.00000
    148       4.3642      0.00000
    149       4.7982      0.00000
```

The highest filled level is −2.279 eV and the lowest empty one 4.179, on the crystal's own zero. The band structure of this state, which has more k-points and is given with its DFT results, found its top 0.000 eV above the mesh's, so at −2.279 eV, and a gap of 6.458.

## The (001) face

The slab has 44 atoms in 1 repeat of the crystal, and as cut is 10.2 Å thick. No thicker one was run in DFT.

This is VASP's electrostatic energy of an electron, averaged over planes, on the slab's own zero. Each pair is a height above the slab's middle in Å and the energy in eV.

```
−11.99 2.812; −11.49 2.812; −10.99 2.812; −10.49 2.812; −9.99 2.812; −9.49 2.812; −8.99 2.811; −8.49 2.811; −7.99 2.810; −7.49 2.808; −6.99 2.800; −6.49 2.742; −5.99 2.157; −5.49 0.857; −4.99 0.108; −4.49 −1.246; −3.99 −1.898; −3.49 −5.871; −2.99 −4.885; −2.49 −4.858; −1.99 −6.372; −1.49 −2.632; −0.99 −4.807; −0.49 −4.139; 0.01 −3.798; 0.51 −4.312; 1.01 −4.529; 1.51 −2.909; 2.01 −6.359; 2.51 −4.740; 3.01 −5.078; 3.51 −5.612; 4.01 −1.725; 4.51 −1.153; 5.01 0.292; 5.51 0.914; 6.01 2.365; 6.51 2.784; 7.01 2.829; 7.51 2.834; 8.01 2.835; 8.51 2.836; 9.01 2.836; 9.51 2.836; 10.01 2.836; 10.51 2.836; 11.01 2.836; 11.51 2.836; 12.01 2.836
```

The vacuum level, read 1.5 Å from the cell's edge, is 2.824 eV. It changes by 0.012 eV over the next 0.7 Å inward.

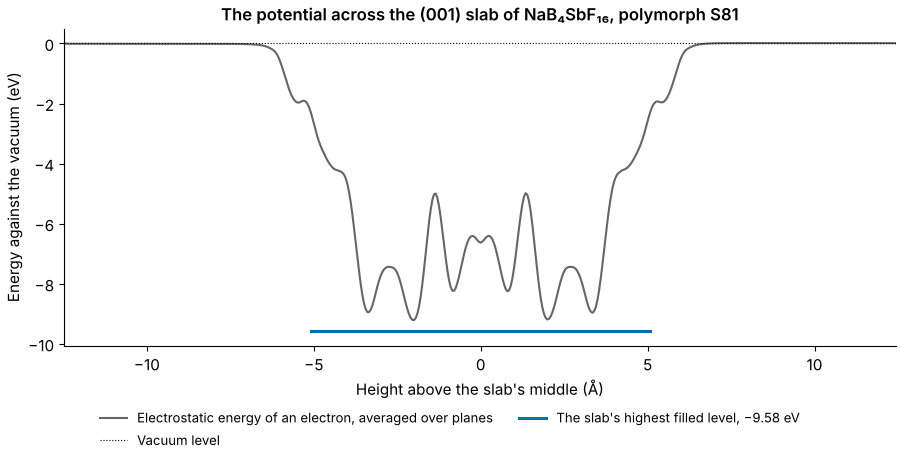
The potential across the (001) slab in r²SCAN+rVV10, with the slab's own highest filled level.

VASP printed the potential at each atom's core, and the levels at the k-points of the slab's highest filled one and its lowest empty one:

```
 average (electrostatic) potential at core
       1 -39.1139       2 -38.4330       3 -39.1164       4 -39.3183       5 -39.2987
       6 -39.1099       7 -38.4007       8 -39.0902       9-126.7611      10-126.8861
      11-125.6507      12-126.3556      13-126.4870      14-126.2185      15-127.1593
      16-126.6058      17-126.6611      18-127.0084      19-126.8542      20-127.9516
      21-126.8312      22-127.2454      23-126.8191      24-126.8195      25-126.8081
      26-126.8035      27-127.2613      28-126.8412      29-127.9143      30-126.8508
      31-126.9761      32-126.6641      33-126.5856      34-127.1387      35-126.1887
      36-126.4593      37-126.3305      38-125.6211      39-126.8632      40-126.7393
      41 -56.2130      42 -56.1791      43 -97.5610      44 -97.5356

 k-point     2 :       0.5000    0.0000    0.0000
  band No.  band energies     occupation 
    144      -7.2511      2.00000
    145      -6.8003      2.00000
    146      -6.7606      2.00000
    147      -1.1594      0.00000
    148      -1.0805      0.00000
    149       0.3759      0.00000

 k-point     1 :       0.0000    0.0000    0.0000
  band No.  band energies     occupation 
    144      -7.2181      2.00000
    145      -6.8955      2.00000
    146      -6.8407      2.00000
    147      -1.1732      0.00000
    148      -1.0871      0.00000
    149       0.4657      0.00000
```

The potential at each atom's core, in eV, is compared with that at the same site of the crystal. The atoms marked as inner give the shift between the two zeros, and the others show how far the face's influence reaches.

| Atom | Height (Å) | In the slab | In the crystal | Shift | Inner |
| --- | --- | --- | --- | --- | --- |
| F 9 | −5.56 | −126.761 | −121.549 | −5.213 |  |
| F 10 | −4.73 | −126.886 | −121.697 | −5.189 |  |
| B 1 | −4.58 | −39.114 | −33.972 | −5.142 |  |
| F 11 | −4.22 | −125.651 | −122.710 | −2.940 |  |
| F 12 | −3.65 | −126.356 | −122.646 | −3.709 |  |
| F 15 | −3.50 | −127.159 | −121.590 | −5.570 |  |
| F 13 | −3.45 | −126.487 | −122.411 | −4.076 |  |
| B 2 | −3.29 | −38.433 | −34.590 | −3.843 |  |
| F 14 | −3.18 | −126.219 | −122.016 | −4.203 |  |
| Sb 43 | −2.71 | −97.561 | −92.971 | −4.590 |  |
| F 16 | −2.52 | −126.606 | −121.792 | −4.814 |  |
| F 17 | −1.98 | −126.661 | −122.004 | −4.657 |  |
| Na 41 | −1.95 | −56.213 | −51.173 | −5.040 |  |
| F 18 | −1.94 | −127.008 | −122.983 | −4.025 | yes |
| F 19 | −1.90 | −126.854 | −122.187 | −4.667 | yes |
| B 3 | −1.40 | −39.116 | −34.487 | −4.630 | yes |
| F 20 | −0.95 | −127.952 | −122.712 | −5.239 | yes |
| F 21 | −0.78 | −126.831 | −121.993 | −4.839 | yes |
| F 22 | −0.76 | −127.245 | −122.270 | −4.976 | yes |
| F 23 | −0.75 | −126.819 | −121.851 | −4.968 | yes |
| F 24 | −0.08 | −126.820 | −122.084 | −4.736 | yes |
| B 4 | −0.04 | −39.318 | −34.327 | −4.991 | yes |
| B 5 | 0.03 | −39.299 | −34.315 | −4.984 | yes |
| F 25 | 0.07 | −126.808 | −122.092 | −4.716 | yes |
| F 26 | 0.74 | −126.803 | −121.844 | −4.960 | yes |
| F 27 | 0.76 | −127.261 | −122.299 | −4.962 | yes |
| F 28 | 0.76 | −126.841 | −121.999 | −4.842 | yes |
| F 29 | 0.94 | −127.914 | −122.710 | −5.204 | yes |
| B 6 | 1.39 | −39.110 | −34.501 | −4.609 | yes |
| F 30 | 1.89 | −126.851 | −122.207 | −4.644 | yes |
| Na 42 | 1.92 | −56.179 | −51.172 | −5.007 |  |
| F 31 | 1.93 | −126.976 | −122.976 | −4.001 | yes |
| F 32 | 1.97 | −126.664 | −122.025 | −4.639 |  |
| F 33 | 2.51 | −126.586 | −121.788 | −4.797 |  |
| Sb 44 | 2.70 | −97.536 | −92.962 | −4.574 |  |
| F 35 | 3.17 | −126.189 | −122.022 | −4.167 |  |
| B 7 | 3.28 | −38.401 | −34.593 | −3.808 |  |
| F 36 | 3.44 | −126.459 | −122.415 | −4.045 |  |
| F 34 | 3.45 | −127.139 | −121.585 | −5.553 |  |
| F 37 | 3.64 | −126.331 | −122.641 | −3.690 |  |
| F 38 | 4.21 | −125.621 | −122.720 | −2.901 |  |
| B 8 | 4.55 | −39.090 | −33.969 | −5.121 |  |
| F 39 | 4.72 | −126.863 | −121.697 | −5.166 |  |
| F 40 | 5.53 | −126.739 | −121.550 | −5.189 |  |

The 18 inner atoms' mean shift is −4.777 eV, with a scatter of 0.324.

No band edges are taken from this face, since the inner cores' shifts scatter by 0.32 eV, so its middle isn't like the crystal. Its own highest filled level lies 9.59 eV under the vacuum.

## Limits

The faces are clean and in vacuum. Water, adsorbates or another termination add dipoles, which would move these levels. Spin–orbit coupling is left out, and would move an edge that lies on a heavy element. (001) gives no band edges, since the inner cores' shifts scatter by 0.32 eV, so its middle isn't like the crystal.
